# The statistical mechanics of Li20Zr2Ti

Li20Zr2Ti is treated as an alloy, with no charges. This works out the orderings within each of its polymorphs, which polymorph is lowest at each temperature, and whether it would split into other compounds. These energies come from a learned interatomic potential, not from DFT, and are for static structures at zero pressure. Heights are in meV per atom above the lowest state that the search found. A structure is given by its space group, its conventional cell in Å and degrees, and one atom of each site, with its Wyckoff position and fractional coordinates. Wave vectors and meshes refer to the primitive cell that was calculated, which isn't always the one printed. An atom's neighbours are those within 1.2 times the distance of its nearest, with each distance scaled by the two atoms' covalent radii, and any within the sum of those radii.

## Exchanges

The energy in eV to exchange two atoms and relax, from the cheapest to the dearest exchange tried:
In S1, in a cell of 46 atoms: Li with Ti, 1.90 to 3.14; Li with Zr, 1.58 to 2.80; Ti with Zr, 0.30.
In S2, in a cell of 46 atoms: Li with Ti, 1.23 to 2.28; Li with Zr, 1.30 to 1.80; Ti with Zr, 0.21.
In S4, in a cell of 46 atoms: Li with Ti, 1.32 to 2.40; Li with Zr, 0.90 to 1.85; Ti with Zr, 0.10 to 0.27.

## Framework F1

Framework F1 was taken from state S1. In its cell of 46 atoms, Ti and Zr share sites, which gives 15 arrangements. With the shared sites taken as alike it has space group I4/mmm, and 16 symmetry operations map the cell on itself. Symmetry leaves 6 distinct ones, and all were relaxed.

At 300 K, kT = 0.02585 eV. For F1, the 6 largest terms g exp(−ΔE/kT), with ΔE in eV for the cell of 46 atoms above its lowest ordering, and g the number of arrangements that an ordering stands for:
1 × exp(−0.0000/0.02585) = 1
4 × exp(−0.2964/0.02585) = 4.191e-05
4 × exp(−0.2973/0.02585) = 4.059e-05
2 × exp(−0.5712/0.02585) = 5.077e-10
2 × exp(−0.5724/0.02585) = 4.839e-10
2 × exp(−0.5916/0.02585) = 2.304e-10
Z = 1, so F = −kT ln Z = 0.0000 eV for the cell, or 0.00 meV/atom. The mean ΔE is 0.0000 eV, so S = ln Z + ⟨ΔE⟩/kT = 0.000 + 0.001 = 0.001 k for the cell, against ln 15 = 2.708 k for a random arrangement.

At 900 K, kT = 0.07756 eV. For F1, the 6 largest terms g exp(−ΔE/kT), with ΔE in eV for the cell of 46 atoms above its lowest ordering, and g the number of arrangements that an ordering stands for:
1 × exp(−0.0000/0.07756) = 1
4 × exp(−0.2964/0.07756) = 0.08753
4 × exp(−0.2973/0.07756) = 0.0866
2 × exp(−0.5712/0.07756) = 0.001266
2 × exp(−0.5724/0.07756) = 0.001246
2 × exp(−0.5916/0.07756) = 0.0009732
Z = 1.178, so F = −kT ln Z = -0.0127 eV for the cell, or -0.28 meV/atom. The mean ΔE is 0.0456 eV, so S = ln Z + ⟨ΔE⟩/kT = 0.163 + 0.588 = 0.751 k for the cell, against ln 15 = 2.708 k for a random arrangement.

The lowest ordering of F1:
P1; a 3.050, b 3.050, c 50.195, α 91.7, β 91.7, γ 90.0
Li 0.624 0.025 0.040
Li 0.322 0.713 0.429
Li 0.279 0.672 0.342
Li 0.884 0.276 0.559
Li 0.146 0.545 0.083
Li 0.534 0.935 0.860
Li 0.801 0.193 0.386
Li 0.405 0.799 0.602
Li 0.712 0.110 0.212
Li 0.968 0.369 0.731
Li 0.364 0.755 0.515
Li 0.843 0.233 0.472
Li 0.756 0.151 0.299
Li 0.234 0.631 0.256
Li 0.925 0.323 0.645
Li 0.447 0.846 0.688
Li 0.190 0.588 0.169
Li 0.668 0.067 0.125
Li 0.012 0.414 0.818
Li 0.490 0.892 0.775
Zr 0.100 0.501 0.992
Zr 0.059 0.460 0.909
Ti 0.579 0.981 0.950
Li has 12 neighbours at 3.03–3.26 Å; Zr has 8 neighbours at 2.99–3.05 Å; Ti has 12 neighbours at 2.99–3.05 Å.
Volume 20.29 Å³/atom. Energy 0.0 meV/atom.

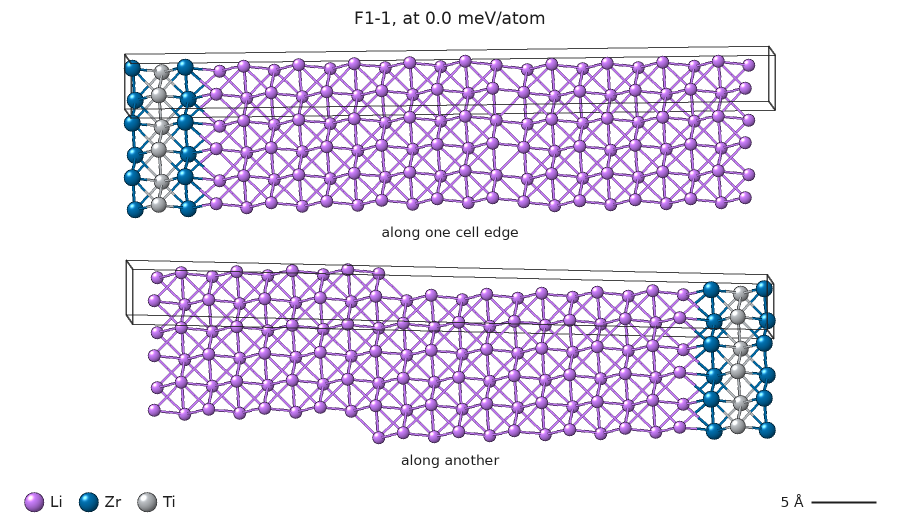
F1-1, at 0.0 meV/atom, seen along one cell edge (above) and along another (below), with its smallest cell outlined.

The special quasirandom structure of F1, relaxed:
P1; a 4.323, b 4.323, c 50.054, α 90.0, β 92.5, γ 90.0
Li 0.677 0.702 0.959
Li 0.484 0.199 0.571
Li 0.525 0.200 0.658
Li 0.419 0.698 0.441
Li 0.656 0.201 0.917
Li 0.266 0.204 0.140
Li 0.504 0.700 0.615
Li 0.398 0.199 0.398
Li 0.591 0.699 0.788
Li 0.330 0.702 0.269
Li 0.441 0.198 0.485
Li 0.463 0.699 0.528
Li 0.546 0.700 0.701
Li 0.569 0.200 0.744
Li 0.376 0.699 0.355
Li 0.353 0.201 0.312
Li 0.613 0.199 0.831
Li 0.635 0.699 0.874
Li 0.788 0.204 0.182
Li 0.309 0.203 0.225
Li 0.177 0.202 0.959
Li 0.984 0.699 0.571
Li 0.025 0.700 0.658
Li 0.920 0.198 0.441
Li 0.156 0.701 0.917
Li 0.766 0.704 0.140
Li 0.004 0.200 0.615
Li 0.898 0.699 0.398
Li 0.091 0.199 0.788
Li 0.830 0.202 0.269
Li 0.941 0.698 0.485
Li 0.963 0.199 0.528
Li 0.046 0.200 0.701
Li 0.069 0.700 0.744
Li 0.876 0.200 0.355
Li 0.853 0.701 0.312
Li 0.113 0.699 0.831
Li 0.135 0.200 0.874
Li 0.288 0.704 0.182
Li 0.809 0.703 0.225
Zr 0.221 0.203 0.050
Zr 0.743 0.203 0.095
Zr 0.199 0.703 0.005
Zr 0.721 0.703 0.050
Ti 0.700 0.203 0.007
Ti 0.243 0.703 0.093
Li has 12 neighbours at 3.01–3.20 Å; Zr has 12 neighbours at 3.05–3.14 Å; Ti has 8 neighbours at 3.05–3.06 Å.
Volume 20.32 Å³/atom. Energy +12.4 meV/atom.

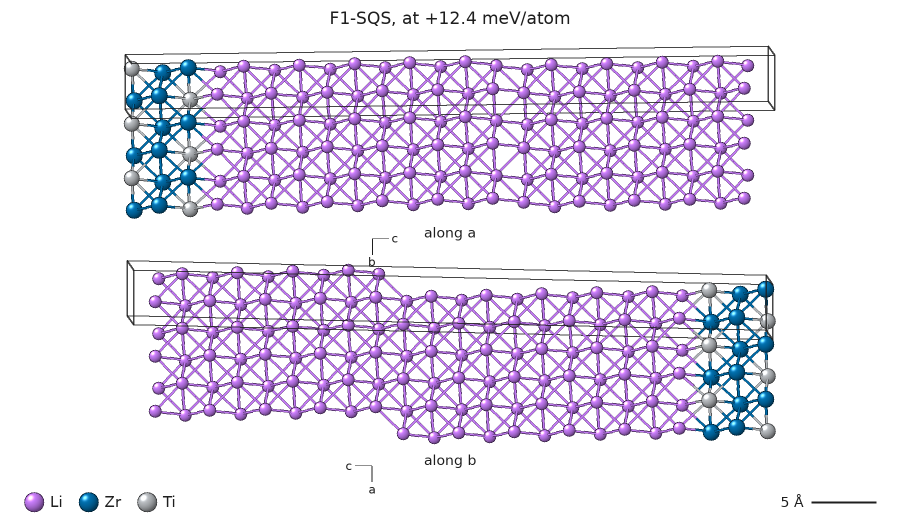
F1-SQS, at +12.4 meV/atom, seen along a (above) and along b (below), with its conventional cell outlined.

## Framework F2

Framework F2 was taken from state S2. In its cell of 46 atoms, Ti and Zr share sites, which gives 15 arrangements. With the shared sites taken as alike it has space group C2/m, and 4 symmetry operations map the cell on itself. Symmetry leaves 9 distinct ones, and all were relaxed.

At 300 K, kT = 0.02585 eV. For F2, the 9 largest terms g exp(−ΔE/kT), with ΔE in eV for the cell of 46 atoms above its lowest ordering, and g the number of arrangements that an ordering stands for:
1 × exp(−0.0000/0.02585) = 1
2 × exp(−0.1841/0.02585) = 0.001613
2 × exp(−0.2086/0.02585) = 0.0006271
2 × exp(−0.2154/0.02585) = 0.0004819
2 × exp(−0.2323/0.02585) = 0.0002504
1 × exp(−0.3849/0.02585) = 3.422e-07
2 × exp(−0.4094/0.02585) = 2.651e-07
2 × exp(−0.4108/0.02585) = 2.513e-07
1 × exp(−0.4125/0.02585) = 1.177e-07
Z = 1.003, so F = −kT ln Z = -0.0001 eV for the cell, or 0.00 meV/atom. The mean ΔE is 0.0006 eV, so S = ln Z + ⟨ΔE⟩/kT = 0.003 + 0.023 = 0.026 k for the cell, against ln 15 = 2.708 k for a random arrangement.

At 900 K, kT = 0.07756 eV. For F2, the 9 largest terms g exp(−ΔE/kT), with ΔE in eV for the cell of 46 atoms above its lowest ordering, and g the number of arrangements that an ordering stands for:
1 × exp(−0.0000/0.07756) = 1
2 × exp(−0.1841/0.07756) = 0.1862
2 × exp(−0.2086/0.07756) = 0.1359
2 × exp(−0.2154/0.07756) = 0.1245
2 × exp(−0.2323/0.07756) = 0.1
2 × exp(−0.4094/0.07756) = 0.0102
2 × exp(−0.4108/0.07756) = 0.01002
1 × exp(−0.3849/0.07756) = 0.006994
1 × exp(−0.4125/0.07756) = 0.0049
Z = 1.579, so F = −kT ln Z = -0.0354 eV for the cell, or -0.77 meV/atom. The mean ΔE is 0.0796 eV, so S = ln Z + ⟨ΔE⟩/kT = 0.457 + 1.026 = 1.483 k for the cell, against ln 15 = 2.708 k for a random arrangement.

The lowest ordering of F2:
P1; a 3.062, b 5.858, c 54.001, α 90.1, β 90.0, γ 105.1
Li 0.770 0.617 0.054
Li 0.628 0.364 0.702
Li 0.325 0.735 0.226
Li 0.887 0.852 0.104
Li 0.812 0.715 0.830
Li 0.154 0.386 0.095
Li 0.100 0.297 0.312
Li 0.021 0.148 0.745
Li 0.220 0.542 0.363
Li 0.937 0.952 0.182
Li 0.417 0.934 0.788
Li 0.967 0.040 0.666
Li 0.000 0.110 0.450
Li 0.176 0.465 0.580
Li 0.609 0.325 0.406
Li 0.391 0.895 0.493
Li 0.571 0.252 0.623
Li 0.549 0.181 0.839
Li 0.052 0.217 0.529
Li 0.712 0.515 0.269
Li 0.494 0.066 0.060
Li 0.361 0.825 0.709
Li 0.053 0.197 0.233
Li 0.548 0.174 0.139
Li 0.277 0.632 0.147
Li 0.444 0.002 0.572
Li 0.830 0.760 0.320
Li 0.755 0.612 0.753
Li 0.490 0.079 0.356
Li 0.665 0.416 0.190
Li 0.150 0.392 0.796
Li 0.233 0.576 0.659
Li 0.270 0.647 0.442
Li 0.937 0.951 0.881
Li 0.880 0.862 0.399
Li 0.660 0.432 0.486
Li 0.838 0.789 0.615
Li 0.210 0.502 0.875
Li 0.782 0.680 0.536
Li 0.441 0.979 0.276
Zr 0.377 0.830 0.006
Zr 0.594 0.266 0.921
Zr 0.113 0.302 0.014
Zr 0.330 0.738 0.929
Ti 0.715 0.507 0.971
Ti 0.992 0.061 0.964
Li has 12 neighbours at 2.98–3.25 Å; Zr has 8 or 9 neighbours at 3.01–3.11 Å (uncounted ones from 3.18, among them Li); Ti has 12 neighbours at 2.97–3.16 Å.
Volume 20.32 Å³/atom. Energy +1.4 meV/atom.

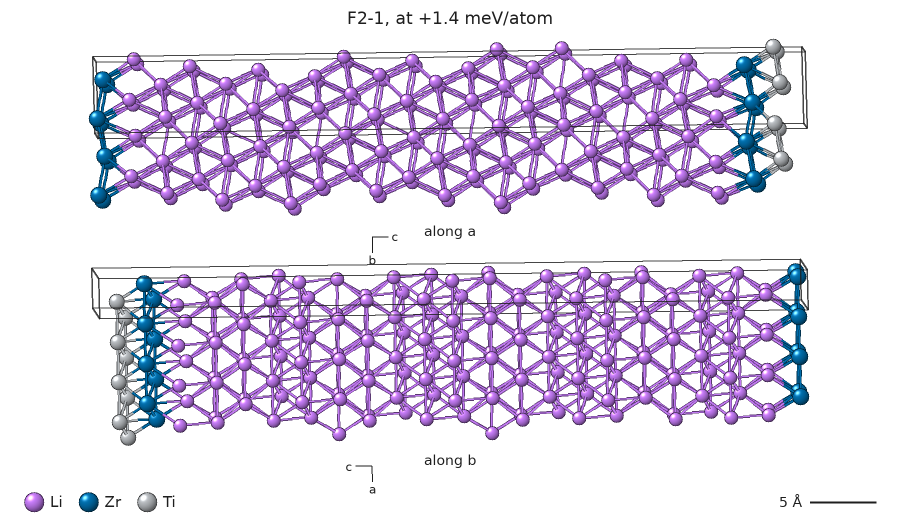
F2-1, at +1.4 meV/atom, seen along a (above) and along b (below), with its conventional cell outlined.

The special quasirandom structure of F2, relaxed:
P1; a 3.071, b 5.864, c 53.796, α 90.0, β 90.0, γ 74.8
Li 0.229 0.626 0.947
Li 0.375 0.360 0.298
Li 0.678 0.738 0.775
Li 0.118 0.852 0.895
Li 0.191 0.715 0.170
Li 0.848 0.390 0.906
Li 0.901 0.301 0.688
Li 0.981 0.145 0.255
Li 0.784 0.545 0.637
Li 0.067 0.956 0.818
Li 0.584 0.932 0.212
Li 0.036 0.037 0.334
Li 0.001 0.112 0.550
Li 0.822 0.465 0.420
Li 0.393 0.328 0.594
Li 0.608 0.895 0.507
Li 0.429 0.251 0.377
Li 0.456 0.177 0.159
Li 0.947 0.217 0.471
Li 0.290 0.519 0.731
Li 0.511 0.062 0.940
Li 0.643 0.820 0.290
Li 0.949 0.199 0.767
Li 0.455 0.179 0.862
Li 0.728 0.633 0.854
Li 0.554 0.003 0.428
Li 0.172 0.763 0.680
Li 0.248 0.606 0.247
Li 0.512 0.083 0.645
Li 0.338 0.418 0.810
Li 0.855 0.387 0.204
Li 0.768 0.574 0.341
Li 0.733 0.649 0.558
Li 0.070 0.942 0.119
Li 0.124 0.866 0.601
Li 0.341 0.433 0.515
Li 0.160 0.789 0.385
Li 0.790 0.506 0.126
Li 0.215 0.680 0.464
Li 0.560 0.981 0.724
Zr 0.279 0.523 0.029
Zr 0.404 0.275 0.081
Zr 0.019 0.045 0.036
Zr 0.895 0.293 0.984
Ti 0.624 0.832 0.992
Ti 0.673 0.736 0.074
Li has 11 or 12 neighbours at 2.93–3.17 Å (uncounted ones from 3.21); Zr has 12 neighbours at 2.98–3.17 Å; Ti has 12 neighbours at 3.05–3.10 Å.
Volume 20.32 Å³/atom. Energy +9.8 meV/atom.

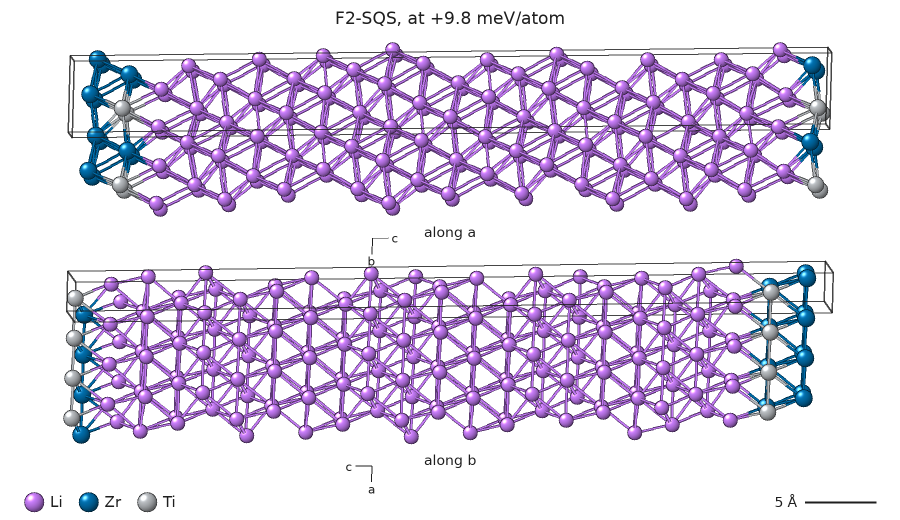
F2-SQS, at +9.8 meV/atom, seen along a (above) and along b (below), with its conventional cell outlined.

## Framework F3

Framework F3 was taken from state S4. In its cell of 46 atoms, Ti and Zr share sites, which gives 15 arrangements. With the shared sites taken as alike it has space group P1, and 1 symmetry operations map the cell on itself. Symmetry leaves 15 distinct ones, and all were relaxed.

At 300 K, kT = 0.02585 eV. For F3, the 10 largest terms g exp(−ΔE/kT), with ΔE in eV for the cell of 46 atoms above its lowest ordering, and g the number of arrangements that an ordering stands for:
1 × exp(−0.0000/0.02585) = 1
1 × exp(−0.1023/0.02585) = 0.01915
1 × exp(−0.1293/0.02585) = 0.006738
1 × exp(−0.1689/0.02585) = 0.001453
1 × exp(−0.1804/0.02585) = 0.0009332
1 × exp(−0.2091/0.02585) = 0.0003069
1 × exp(−0.2485/0.02585) = 6.691e-05
1 × exp(−0.2710/0.02585) = 2.803e-05
1 × exp(−0.2928/0.02585) = 1.204e-05
1 × exp(−0.2946/0.02585) = 1.125e-05
The other 5 orderings add 7.872e-06.
Z = 1.029, so F = −kT ln Z = -0.0007 eV for the cell, or -0.02 meV/atom. The mean ΔE is 0.0032 eV, so S = ln Z + ⟨ΔE⟩/kT = 0.028 + 0.126 = 0.154 k for the cell, against ln 15 = 2.708 k for a random arrangement.

At 900 K, kT = 0.07756 eV. For F3, the 10 largest terms g exp(−ΔE/kT), with ΔE in eV for the cell of 46 atoms above its lowest ordering, and g the number of arrangements that an ordering stands for:
1 × exp(−0.0000/0.07756) = 1
1 × exp(−0.1023/0.07756) = 0.2675
1 × exp(−0.1293/0.07756) = 0.1889
1 × exp(−0.1689/0.07756) = 0.1133
1 × exp(−0.1804/0.07756) = 0.09772
1 × exp(−0.2091/0.07756) = 0.06745
1 × exp(−0.2485/0.07756) = 0.0406
1 × exp(−0.2710/0.07756) = 0.03038
1 × exp(−0.2928/0.07756) = 0.02292
1 × exp(−0.2946/0.07756) = 0.02241
The other 5 orderings add 0.03886.
Z = 1.89, so F = −kT ln Z = -0.0494 eV for the cell, or -1.07 meV/atom. The mean ΔE is 0.0784 eV, so S = ln Z + ⟨ΔE⟩/kT = 0.637 + 1.011 = 1.647 k for the cell, against ln 15 = 2.708 k for a random arrangement.

The lowest ordering of F3:
P1; a 3.035, b 5.875, c 54.390, α 89.4, β 89.9, γ 75.1
Li 0.458 0.541 0.181
Li 0.894 0.653 0.303
Li 0.144 0.025 0.741
Li 0.615 0.187 0.310
Li 0.902 0.599 0.920
Li 0.419 0.498 0.747
Li 0.766 0.829 0.440
Li 0.626 0.132 0.914
Li 0.149 0.056 0.482
Li 0.521 0.382 0.963
Li 0.944 0.456 0.656
Li 0.065 0.324 0.137
Li 0.275 0.889 0.051
Li 0.532 0.249 0.700
Li 0.007 0.357 0.870
Li 0.042 0.273 0.790
Li 0.507 0.438 0.260
Li 0.655 0.081 0.389
Li 0.148 0.142 0.004
Li 0.670 0.109 0.094
Li 0.723 0.007 0.174
Li 0.234 0.972 0.267
Li 0.377 0.619 0.396
Li 0.275 0.867 0.346
Li 0.116 0.223 0.217
Li 0.762 0.805 0.784
Li 0.037 0.299 0.432
Li 0.282 0.825 0.877
Li 0.425 0.512 0.476
Li 0.247 0.901 0.957
Li 0.174 0.957 0.659
Li 0.327 0.794 0.131
Li 0.533 0.370 0.045
Li 0.796 0.722 0.703
Li 0.663 0.048 0.834
Li 0.386 0.581 0.827
Li 0.848 0.757 0.224
Li 0.996 0.401 0.353
Li 0.877 0.671 0.004
Li 0.932 0.577 0.088
Zr 0.803 0.746 0.522
Zr 0.582 0.182 0.607
Zr 0.541 0.269 0.529
Zr 0.323 0.704 0.612
Ti 0.199 0.952 0.565
Ti 0.928 0.495 0.571
Li has 4 to 13 neighbours at 2.84–3.48 Å (uncounted ones from 3.04); Zr has 8 or 9 neighbours at 2.92–3.12 Å (uncounted ones from 3.12); Ti has 12 neighbours at 2.92–3.10 Å.
Volume 20.37 Å³/atom. Energy +4.2 meV/atom.

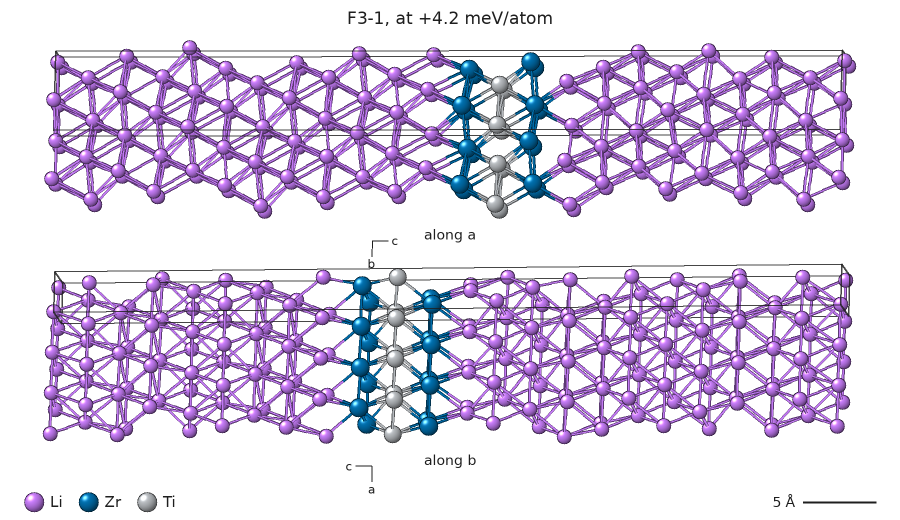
F3-1, at +4.2 meV/atom, seen along a (above) and along b (below), with its conventional cell outlined.

The special quasirandom structure of F3, relaxed:
P1; a 3.032, b 5.877, c 54.442, α 90.5, β 90.0, γ 104.9
Li 0.543 0.540 0.820
Li 0.105 0.651 0.697
Li 0.851 0.022 0.259
Li 0.380 0.186 0.690
Li 0.097 0.598 0.080
Li 0.581 0.497 0.253
Li 0.228 0.829 0.561
Li 0.373 0.130 0.086
Li 0.849 0.057 0.519
Li 0.475 0.380 0.037
Li 0.044 0.445 0.345
Li 0.935 0.324 0.863
Li 0.725 0.889 0.950
Li 0.464 0.247 0.300
Li 0.993 0.355 0.129
Li 0.959 0.271 0.210
Li 0.493 0.436 0.740
Li 0.337 0.081 0.611
Li 0.846 0.142 0.996
Li 0.331 0.109 0.906
Li 0.276 0.006 0.826
Li 0.765 0.970 0.733
Li 0.614 0.618 0.604
Li 0.721 0.867 0.654
Li 0.883 0.222 0.783
Li 0.235 0.803 0.216
Li 0.955 0.299 0.569
Li 0.718 0.824 0.123
Li 0.571 0.514 0.524
Li 0.751 0.899 0.043
Li 0.836 0.957 0.340
Li 0.672 0.793 0.869
Li 0.464 0.370 0.955
Li 0.206 0.720 0.297
Li 0.338 0.047 0.166
Li 0.614 0.579 0.173
Li 0.153 0.755 0.776
Li 0.997 0.400 0.647
Li 0.120 0.671 0.996
Li 0.067 0.578 0.912
Zr 0.801 0.956 0.434
Zr 0.195 0.746 0.478
Zr 0.462 0.280 0.472
Zr 0.670 0.702 0.386
Ti 0.418 0.190 0.391
Ti 0.062 0.481 0.428
Li has 2 to 13 neighbours at 2.78–3.30 Å (uncounted ones from 3.03); Zr has 8 to 12 neighbours at 2.91–3.17 Å (uncounted ones from 3.09); Ti has 9 or 12 neighbours at 2.93–3.17 Å.
Volume 20.37 Å³/atom. Energy +10.0 meV/atom.

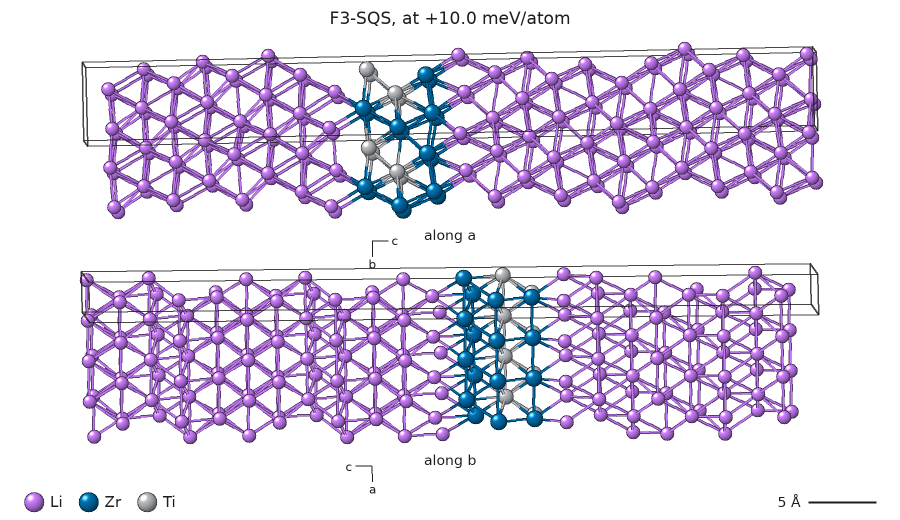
F3-SQS, at +10.0 meV/atom, seen along a (above) and along b (below), with its conventional cell outlined.

## Competing phases

23 phases of these elements were relaxed in the same potential. They are known or predicted structures, some with an element swapped. The lowest mixture of them with the composition Li20Zr2Ti, by shares of the atoms, with formation energies in eV per atom:
0.0870 of Zr (P63/mmc), 0.0000
0.8696 of Li (R-3m), 0.0000
0.0435 of Ti (P63/mmc), 0.0000
The mixture's formation energy is 0.0000 and that of the lowest state of Li20Zr2Ti is 0.0223 eV per atom, so the crystal lies 22.3 meV/atom above the mixture at 0 K, without zero-point energy. At 0 K in this potential, Li20Zr2Ti is unstable against decomposition into Zr, Li and Ti. A competing phase that the list lacks would raise that height.

Other phases, with the space group that each started in, its formation energy in eV per atom and its height in meV per atom above that mixture's plane:
Li (Fm-3m) 0.001, +1
Li (Im-3m) 0.002, +2
Zr (Ibam) 0.002, +2
Ti (P6/mmm) 0.010, +10
Zr13Ti2 (P-1) 0.014, +14
Zr5Ti (P-62m) 0.018, +18
Zr3Ti (P63/mmc) 0.019, +19
ZrTi3 (P63/mmc) 0.020, +20
Zr2Ti (Cmcm) 0.022, +22
Zr3Ti4 (P63/m) 0.024, +24
ZrTi (Amm2) 0.026, +26
ZrTi2 (P6/mmm) 0.029, +29
Zr4Ti3 (P63/m) 0.029, +29
Zr3Ti13 (Amm2) 0.030, +30
ZrTi5 (C2/c) 0.031, +31
Zr3Ti2 (C2/c) 0.032, +32
Zr (Fm-3m) 0.034, +34
Ti (Fm-3m) 0.056, +56
Zr (Im-3m) 0.088, +88

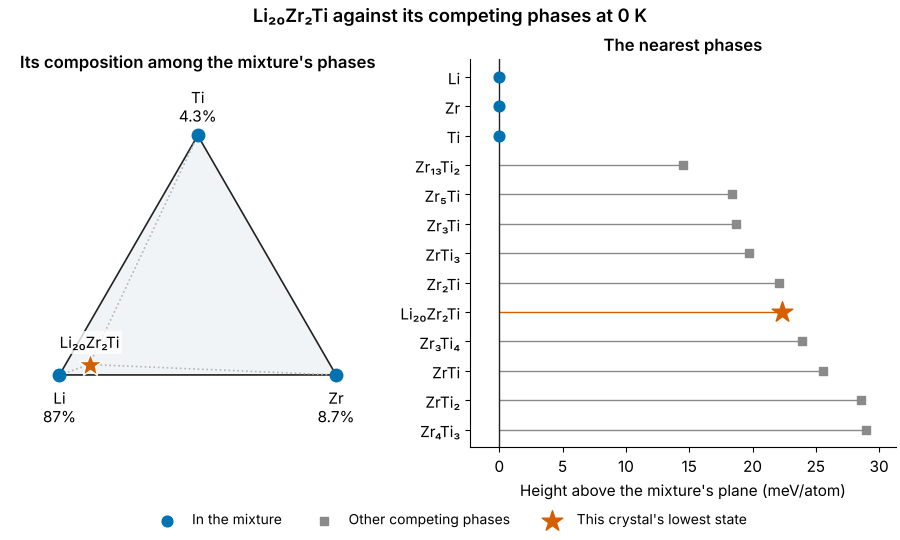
At 0 K the lowest state of Li20Zr2Ti lies 22.3 meV/atom above the lowest mixture of the competing phases that were tried, which by shares of the atoms is 87% Li, 8.7% Zr and 4.3% Ti. On the right, the lowest form of each nearby phase is set against a plane through the mixture's energies.

## The polymorphs against temperature

A polymorph is one ordered structure, or one framework with all its orderings, and states of nearly the same structure count as one. Its free energy is its static energy, with the free energy of its own orderings if it has any, plus harmonic vibrations, which for a framework are interpolated between those of up to three orderings. The symmetry copies of a framework's lowest ordering don't count as entropy in it, though some may remain where its symmetry wasn't found. Polymorphs don't mix: at each temperature the crystal takes the one of lowest free energy. The harmonic estimate flatters floppy frameworks, above all when hot, and knows nothing of melting. Orderings are worked out for only a few frameworks at most, so any other polymorph has no entropy of mixing, and its free energy is an upper bound.

The polymorphs in order of free energy at 300 K, with the space group (at a tolerance of its own, so it can differ from the other tables') and the volume in Å³/atom of the lowest state, and the energy in meV per atom above the products: static, and then the free energy at 100, 300, 600 and 900 K:
F1, Cm, 20.29: +22.3; +22.5, +23.5, +25.8, +28.0 (orderings of one framework)
F2, P1, 20.32: +23.7; +24.2, +25.7, +28.7, +31.2 (orderings of one framework)
S11, P1, 20.48: +27.6; +26.5, +26.2, +26.3, +26.4
S14, P1, 20.48: +27.7; +26.7, +26.4, +26.5, +26.6
S16, P1, 20.48: +28.0; +26.9, +26.5, +26.6, +26.6
S24, P1, 20.45: +28.6; +27.6, +27.3, +27.4, +27.5
S6, P1, 20.48: +27.1; +26.7, +27.3, +28.9, +30.5
S15, Cm, 20.48: +27.8; +27.1, +27.3, +28.3, +29.2
S33, P1, 20.45: +28.9; +27.8, +27.4, +27.5, +27.5
F3, P1, 20.37: +26.5; +26.5, +27.5, +29.5, +31.0 (orderings of one framework)
S43, P1, 20.45: +29.1; +28.0, +27.6, +27.5, +27.4
S21, P1, 20.49: +28.4; +27.6, +27.6, +28.3, +29.0
S46, P1, 20.46: +29.3; +28.1, +27.7, +27.5, +27.3
S35, P1, 20.45: +28.9; +27.9, +27.7, +27.9, +28.1
S10, Pm, 20.47: +27.5; +27.2, +27.8, +29.5, +31.2
S5, P1, 20.38: +26.6; +26.8, +27.8, +30.2, +32.7
S47, P1, 20.42: +29.3; +28.2, +27.8, +27.8, +27.8
S12, P1, 20.46: +27.6; +27.4, +28.0, +29.8, +31.6
S79, P1, 20.51: +30.5; +29.1, +28.1, +27.1, +26.2
S9, Cm, 20.20: +27.4; +27.6, +28.6, +30.9, +33.2
S98, Pm, 20.32: +31.2; +29.9, +28.7, +27.6, +26.6
S7, Cm, 20.30: +27.2; +27.4, +28.8, +31.7, +34.6
S203, P1, 20.72: +37.9; +35.8, +34.1, +31.8, +29.6

Would Li20Zr2Ti split into other compounds? At each temperature in K, its lowest polymorph, that polymorph's free energy in meV per atom above the products', so that it splits where this is positive, and the reaction:
0 (static): S1, +22.3; Li20Zr2Ti → 2 Zr + 20 Li + Ti
100: F1, +22.5; Li20Zr2Ti → 2 Zr + 20 Li + Ti
200: F1, +22.8; Li20Zr2Ti → 2 Zr + Ti + 20 Li
300: F1, +23.5; Li20Zr2Ti → 2 Zr + Ti + 20 Li
450: F1, +24.7; Li20Zr2Ti → 2 Zr + Ti + 20 Li
600: F1, +25.8; Li20Zr2Ti → 2 Zr + Ti + 20 Li
750: S11, +26.4; Li20Zr2Ti → 2 Zr + Ti + 20 Li
900: S79, +26.2; Li20Zr2Ti → 2 Zr + Ti + 20 Li

In this potential, at 100, 200, 300, 450, 600, 750 and 900 K Li20Zr2Ti is unstable, and would split into Li, Ti and Zr. The products are the lowest mixture of the competing phases at each temperature, as ordered harmonic solids or ideal gases at 1 bar. There are no liquids, so a temperature at which a gas appears is rough. They form no solid solutions, which flatters a hot crystal. Nothing here says how fast it would split.

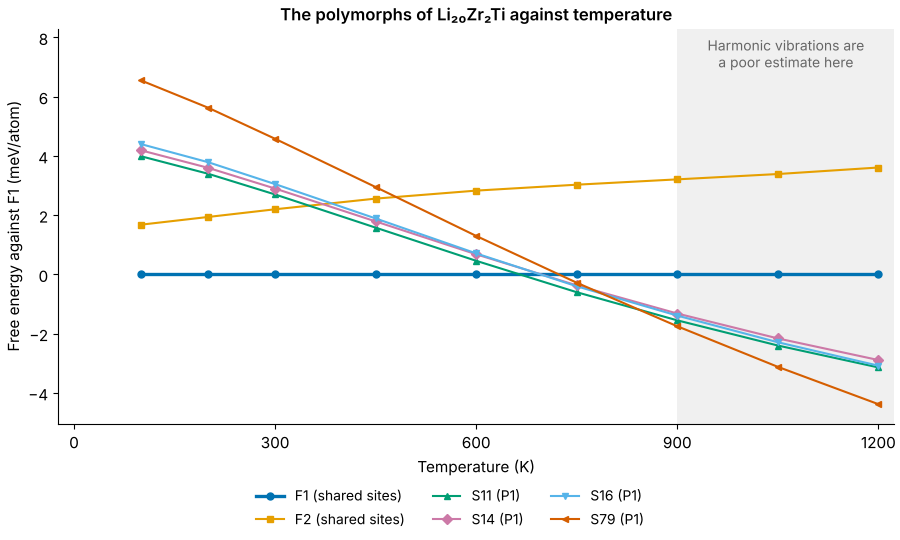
The free energies of the 6 polymorphs that come nearest to the lowest at some temperature up to 900 K, each with harmonic vibrations and any orderings of its own. The lowest is F1 from 100 to 600 K, S11 at 750 K and S79 at 900 K. The next is F2 at 300 K, 2.2 meV/atom higher, and S11 at 900 K, 0.2 meV/atom higher.

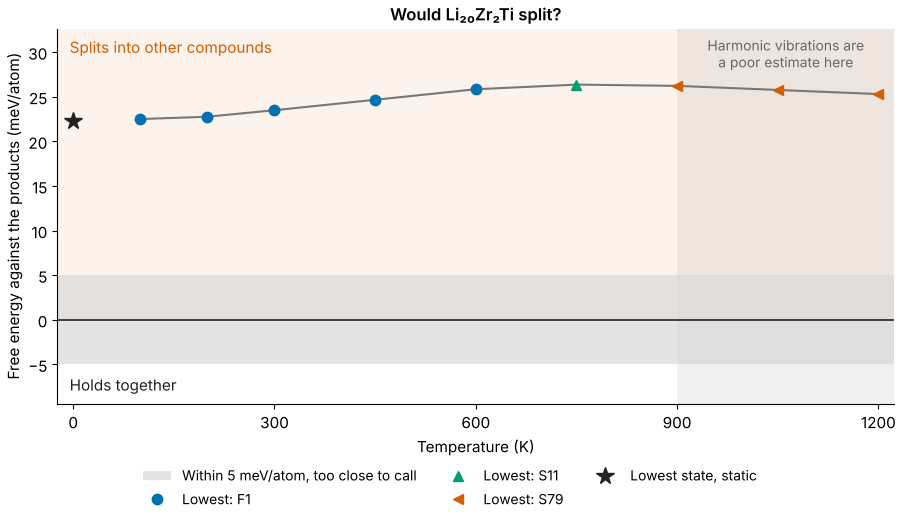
The free energy of the lowest polymorph against the lowest products at each temperature, in the learned potential with harmonic vibrations on both sides. It lies at +23.5 meV/atom at 300 K and +26.2 at 900 K. The products are Li, Ti and Zr at 300 K, and the same at 900 K. They form no solid solutions, and nothing is allowed to melt.
